# Thermoelectric transport: Na3LiGa2Cu3Ag3I12, polymorph S123

The bands are VASP's, in r²SCAN, with a Hubbard U where the polymorph has one.

The nominal charges in Na3LiGa2Cu3Ag3I12 are Na +1, Li +1, Ga +1, Cu +1, Ag +1 and I -1.

## Thermoelectric transport in Na3LiGa2Cu3Ag3I12 (S123)

The values are those of state S123, which stands for the polymorph. The bands, and any rates of scattering, are those of the calculation of the carriers.

### From the bands alone

The Seebeck coefficient S is the mean entropy that a carrier takes with it, over its charge. It depends on how the time between collisions changes with energy, and not on its size, so with few carriers, all of one kind, the bands nearly settle it. Rigid bands are filled to each doping. Two simple models show how much it hangs on the scattering: one time for all carriers, and a rate in proportion to the density of states, as sound waves give. σ/τ is the conductivity for each second of that one time. A mean S is tr(σS)/tr σ, in which each direction counts by its conductivity, so off-diagonal terms can put it outside the three entries shown. The second model's rate can turn the sign of S, which is that model's doing and no prediction. Where heat excites about as many carriers as the doping gives, electrons and holes cancel in S, which then hangs on the gap and on the ratio of their times.

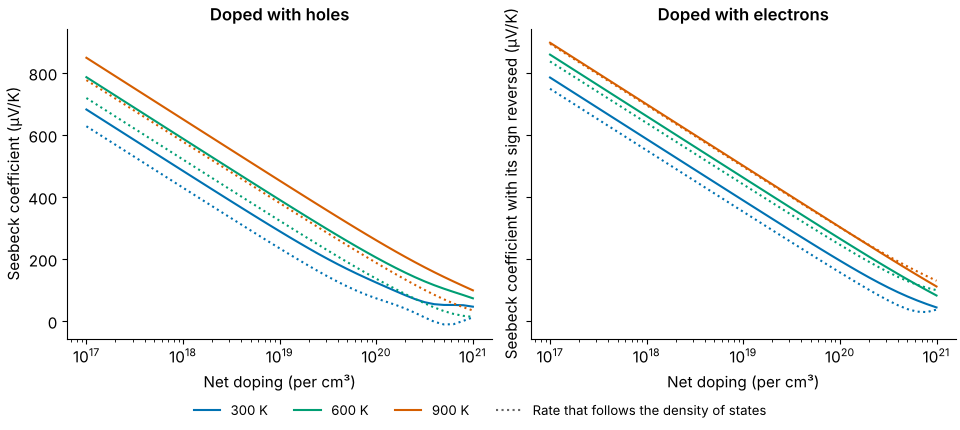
The Seebeck coefficient of Na3LiGa2Cu3Ag3I12 (S123) from its bands alone, for grains side by side. Solid lines give every carrier the same time between collisions, and dotted ones a rate of scattering in proportion to the density of states.

With holes, BoltzTraP2's sums give the following, with S in μV/K:

| T (K) | Net doping per cm³ | Fermi level into the band (eV) | S xx | S yy | S zz | Mean S | Mean S in the second model | σ/τ (S/(m s)) |
| --- | --- | --- | --- | --- | --- | --- | --- | --- |
| 300 | 10¹⁷ | −0.150 | +714 | +669 | +620 | +682 | +628 | 2.61×10¹⁵ |
| 300 | 3×10¹⁷ | −0.122 | +619 | +575 | +525 | +588 | +534 | 7.83×10¹⁵ |
| 300 | 10¹⁸ | −0.090 | +516 | +471 | +422 | +484 | +430 | 2.61×10¹⁶ |
| 300 | 3×10¹⁸ | −0.061 | +422 | +377 | +330 | +390 | +336 | 7.77×10¹⁶ |
| 300 | 10¹⁹ | −0.028 | +320 | +277 | +232 | +290 | +235 | 2.54×10¹⁷ |
| 300 | 3×10¹⁹ | +0.006 | +231 | +191 | +157 | +204 | +147 | 7.22×10¹⁷ |
| 300 | 10²⁰ | +0.055 | +139 | +116 | +96 | +124 | +73 | 2.13×10¹⁸ |
| 300 | 3×10²⁰ | +0.124 | +63 | +64 | +105 | +63 | +16 | 5.12×10¹⁸ |
| 300 | 10²¹ | +0.232 | +56 | +40 | +59 | +47 | +12 | 1.11×10¹⁹ |
| 600 | 10¹⁷ | −0.359 | +804 | +777 | +789 | +786 | +719 | 1.88×10¹⁵ |
| 600 | 3×10¹⁷ | −0.302 | +709 | +682 | +694 | +692 | +625 | 5.64×10¹⁵ |
| 600 | 10¹⁸ | −0.239 | +605 | +579 | +591 | +588 | +521 | 1.88×10¹⁶ |
| 600 | 3×10¹⁸ | −0.182 | +511 | +484 | +497 | +494 | +427 | 5.62×10¹⁶ |
| 600 | 10¹⁹ | −0.119 | +408 | +382 | +397 | +391 | +324 | 1.86×10¹⁷ |
| 600 | 3×10¹⁹ | −0.059 | +315 | +291 | +311 | +299 | +232 | 5.45×10¹⁷ |
| 600 | 10²⁰ | +0.014 | +216 | +198 | +235 | +205 | +137 | 1.69×10¹⁸ |
| 600 | 3×10²⁰ | +0.095 | +139 | +126 | +193 | +131 | +61 | 4.31×10¹⁸ |
| 600 | 10²¹ | +0.218 | +79 | +69 | +142 | +74 | +14 | 1.02×10¹⁹ |
| 900 | 10¹⁷ | −0.597 | +859 | +843 | +924 | +849 | +777 | 1.42×10¹⁵ |
| 900 | 3×10¹⁷ | −0.511 | +764 | +748 | +829 | +754 | +682 | 4.27×10¹⁵ |
| 900 | 10¹⁸ | −0.418 | +660 | +645 | +726 | +651 | +579 | 1.42×10¹⁶ |
| 900 | 3×10¹⁸ | −0.333 | +566 | +550 | +632 | +556 | +484 | 4.26×10¹⁶ |
| 900 | 10¹⁹ | −0.239 | +462 | +447 | +529 | +453 | +381 | 1.41×10¹⁷ |
| 900 | 3×10¹⁹ | −0.151 | +369 | +354 | +439 | +360 | +287 | 4.18×10¹⁷ |
| 900 | 10²⁰ | −0.051 | +268 | +256 | +347 | +261 | +188 | 1.33×10¹⁸ |
| 900 | 3×10²⁰ | +0.051 | +182 | +174 | +277 | +177 | +104 | 3.58×10¹⁸ |
| 900 | 10²¹ | +0.193 | +98 | +100 | +210 | +99 | +34 | 9.09×10¹⁸ |

With four different tenths of the k-points left out of the fit, the mean S at 300 K and 10¹⁹ holes per cm³ is +289.7, +288.5, +290.0 and +289.7.

With electrons, BoltzTraP2's sums give the following, with S in μV/K:

| T (K) | Net doping per cm³ | Fermi level into the band (eV) | S xx | S yy | S zz | Mean S | Mean S in the second model | σ/τ (S/(m s)) |
| --- | --- | --- | --- | --- | --- | --- | --- | --- |
| 300 | 10¹⁷ | −0.186 | −793 | −775 | −922 | −785 | −749 | 1.99×10¹⁵ |
| 300 | 3×10¹⁷ | −0.158 | −699 | −680 | −828 | −691 | −654 | 5.98×10¹⁵ |
| 300 | 10¹⁸ | −0.127 | −595 | −577 | −724 | −587 | −551 | 1.99×10¹⁶ |
| 300 | 3×10¹⁸ | −0.098 | −500 | −482 | −629 | −492 | −456 | 5.96×10¹⁶ |
| 300 | 10¹⁹ | −0.066 | −397 | −379 | −525 | −389 | −353 | 1.98×10¹⁷ |
| 300 | 3×10¹⁹ | −0.036 | −303 | −285 | −429 | −295 | −259 | 5.82×10¹⁷ |
| 300 | 10²⁰ | 0.000 | −202 | −185 | −318 | −195 | −157 | 1.82×10¹⁸ |
| 300 | 3×10²⁰ | +0.042 | −115 | −106 | −206 | −112 | −71 | 4.58×10¹⁸ |
| 300 | 10²¹ | +0.108 | −31 | −61 | −91 | −44 | −37 | 9.23×10¹⁸ |
| 600 | 10¹⁷ | −0.426 | −856 | −862 | −943 | −859 | −837 | 1.25×10¹⁵ |
| 600 | 3×10¹⁷ | −0.369 | −762 | −767 | −848 | −765 | −743 | 3.75×10¹⁵ |
| 600 | 10¹⁸ | −0.307 | −658 | −663 | −745 | −661 | −639 | 1.25×10¹⁶ |
| 600 | 3×10¹⁸ | −0.250 | −563 | −569 | −650 | −566 | −544 | 3.75×10¹⁶ |
| 600 | 10¹⁹ | −0.187 | −459 | −465 | −546 | −463 | −441 | 1.24×10¹⁷ |
| 600 | 3×10¹⁹ | −0.130 | −365 | −371 | −451 | −368 | −347 | 3.69×10¹⁷ |
| 600 | 10²⁰ | −0.064 | −262 | −270 | −345 | −266 | −246 | 1.18×10¹⁸ |
| 600 | 3×10²⁰ | +0.002 | −168 | −182 | −246 | −175 | −162 | 3.20×10¹⁸ |
| 600 | 10²¹ | +0.097 | −69 | −97 | −134 | −83 | −100 | 7.90×10¹⁸ |
| 900 | 10¹⁷ | −0.681 | −890 | −905 | −953 | −898 | −894 | 9.52×10¹⁴ |
| 900 | 3×10¹⁷ | −0.596 | −795 | −811 | −858 | −803 | −800 | 2.86×10¹⁵ |
| 900 | 10¹⁸ | −0.503 | −692 | −707 | −754 | −699 | −696 | 9.51×10¹⁵ |
| 900 | 3×10¹⁸ | −0.418 | −597 | −612 | −660 | −604 | −601 | 2.85×10¹⁶ |
| 900 | 10¹⁹ | −0.324 | −493 | −509 | −556 | −501 | −498 | 9.48×10¹⁶ |
| 900 | 3×10¹⁹ | −0.238 | −399 | −414 | −461 | −406 | −404 | 2.83×10¹⁷ |
| 900 | 10²⁰ | −0.141 | −295 | −311 | −356 | −303 | −302 | 9.19×10¹⁷ |
| 900 | 3×10²⁰ | −0.047 | −201 | −220 | −258 | −210 | −214 | 2.58×10¹⁸ |
| 900 | 10²¹ | +0.081 | −101 | −123 | −143 | −112 | −130 | 7.02×10¹⁸ |

With four different tenths of the k-points left out of the fit, the mean S at 300 K and 10¹⁹ electrons per cm³ is −388.6, −388.6, −388.5 and −388.6.

### With calculated scattering

The power factor S²σ needs the time between collisions, which the calculation of the mobility gave state by state. The figure of merit is zT = S²σT/(κₑ + κₗ), where κₑ is the heat that the carriers conduct and κₗ the lattice's. The means are for grains side by side, which is the most that a polycrystal can conduct. In their Seebeck coefficient each direction counts by its conductivity, whereas AMSET's printout, shown with the mobility, has the plain mean. By convention here, the highest power factor is sought only where the Seebeck coefficient is at least 100 μV/K in size, and the highest zT at any doping. L = κₑ/σT is the Lorenz number, which tends to π²k²/3e² in a metal. The lattice's conductivity is the polymorph's mean from its phonons in the learned potential, with that calculation's limits, which grow when it is hot: 0.29 W/(m K) at 300 K, 0.24 W/(m K) at 600 K and 0.22 W/(m K) at 900 K.

With holes at 300 K, the tensors that AMSET returned give:

| Holes per cm³ | σ (S/cm) | S (μV/K) | S²σ (μW/(cm K²)) | κₑ (W/(m K)) | L (10⁻⁸ V²/K²) | zT |
| --- | --- | --- | --- | --- | --- | --- |
| 3×10¹⁷ | 0.129 | +590 | 0.0448 | 6.83×10⁻⁵ | 1.77 | 0.0047 |
| 10¹⁸ | 0.427 | +487 | 0.101 | 2.27×10⁻⁴ | 1.77 | 0.011 |
| 3×10¹⁸ | 1.27 | +394 | 0.196 | 6.78×10⁻⁴ | 1.78 | 0.020 |
| 10¹⁹ | 4.10 | +294 | 0.355 | 0.00224 | 1.82 | 0.037 |
| 3×10¹⁹ | 11.6 | +210 | 0.509 | 0.00653 | 1.88 | 0.052 |
| 10²⁰ | 34.5 | +132 | 0.598 | 0.0195 | 1.89 | 0.058 |
| 3×10²⁰ | 85.3 | +65 | 0.359 | 0.0529 | 2.06 | 0.032 |
| 10²¹ | 177 | +48 | 0.408 | 0.120 | 2.26 | 0.030 |

The power factor peaks, between those rows, at 0.602 μW/(cm K²), with 8.2×10¹⁹ holes per cm³ and S = +144 μV/K. The coarser mesh gives 0.585. The figure of merit peaks, between those rows, at 0.0595, with 7.7×10¹⁹ holes per cm³ and S = +148 μV/K. The coarser mesh gives 0.0583. The best row has zT = 5.98×10⁻⁵ W/(m K²) × 300 K / (0.0195 + 0.288) W/(m K) = 0.058.

With holes at 600 K, the tensors that AMSET returned give:

| Holes per cm³ | σ (S/cm) | S (μV/K) | S²σ (μW/(cm K²)) | κₑ (W/(m K)) | L (10⁻⁸ V²/K²) | zT |
| --- | --- | --- | --- | --- | --- | --- |
| 3×10¹⁷ | 0.0468 | +695 | 0.0226 | 4.44×10⁻⁵ | 1.58 | 0.0057 |
| 10¹⁸ | 0.156 | +591 | 0.0544 | 1.48×10⁻⁴ | 1.58 | 0.014 |
| 3×10¹⁸ | 0.465 | +497 | 0.115 | 4.41×10⁻⁴ | 1.58 | 0.029 |
| 10¹⁹ | 1.53 | +394 | 0.238 | 0.00146 | 1.59 | 0.060 |
| 3×10¹⁹ | 4.48 | +302 | 0.410 | 0.00433 | 1.61 | 0.10 |
| 10²⁰ | 13.8 | +207 | 0.593 | 0.0139 | 1.68 | 0.14 |
| 3×10²⁰ | 34.9 | +132 | 0.611 | 0.0382 | 1.82 | 0.13 |
| 10²¹ | 81.3 | +73 | 0.438 | 0.0910 | 1.87 | 0.080 |

The power factor peaks, between those rows, at 0.627 μW/(cm K²), with 1.8×10²⁰ holes per cm³ and S = +163 μV/K. The coarser mesh gives 0.659. The figure of merit peaks, between those rows, at 0.144, with 1.4×10²⁰ holes per cm³ and S = +182 μV/K. The coarser mesh gives 0.151. The best row has zT = 5.93×10⁻⁵ W/(m K²) × 600 K / (0.0139 + 0.238) W/(m K) = 0.14.

With holes at 900 K, the tensors that AMSET returned give:

| Holes per cm³ | σ (S/cm) | S (μV/K) | S²σ (μW/(cm K²)) | κₑ (W/(m K)) | L (10⁻⁸ V²/K²) | zT |
| --- | --- | --- | --- | --- | --- | --- |
| 3×10¹⁷ | 0.0242 | +757 | 0.0139 | 3.08×10⁻⁵ | 1.41 | 0.0057 |
| 10¹⁸ | 0.0806 | +654 | 0.0344 | 1.02×10⁻⁴ | 1.41 | 0.014 |
| 3×10¹⁸ | 0.241 | +559 | 0.0754 | 3.06×10⁻⁴ | 1.41 | 0.031 |
| 10¹⁹ | 0.798 | +456 | 0.166 | 0.00101 | 1.41 | 0.068 |
| 3×10¹⁹ | 2.35 | +362 | 0.309 | 0.00300 | 1.41 | 0.13 |
| 10²⁰ | 7.48 | +263 | 0.516 | 0.00965 | 1.43 | 0.20 |
| 3×10²⁰ | 20.0 | +179 | 0.637 | 0.0267 | 1.48 | 0.23 |
| 10²¹ | 50.3 | +98 | 0.488 | 0.0694 | 1.53 | 0.15 |

The power factor peaks, between those rows, at 0.638 μW/(cm K²), with 3.2×10²⁰ holes per cm³ and S = +175 μV/K. The coarser mesh gives 0.642. The figure of merit peaks, between those rows, at 0.236, with 2.6×10²⁰ holes per cm³ and S = +189 μV/K. The coarser mesh gives 0.237. The best row has zT = 6.37×10⁻⁵ W/(m K²) × 900 K / (0.0267 + 0.218) W/(m K) = 0.23.

With electrons at 300 K, the tensors that AMSET returned give:

| Electrons per cm³ | σ (S/cm) | S (μV/K) | S²σ (μW/(cm K²)) | κₑ (W/(m K)) | L (10⁻⁸ V²/K²) | zT |
| --- | --- | --- | --- | --- | --- | --- |
| 3×10¹⁷ | 0.0834 | −670 | 0.0375 | 3.11×10⁻⁵ | 1.24 | 0.0039 |
| 10¹⁸ | 0.276 | −567 | 0.0887 | 1.03×10⁻⁴ | 1.24 | 0.0092 |
| 3×10¹⁸ | 0.816 | −473 | 0.183 | 3.06×10⁻⁴ | 1.25 | 0.019 |
| 10¹⁹ | 2.65 | −371 | 0.365 | 0.00100 | 1.26 | 0.038 |
| 3×10¹⁹ | 7.55 | −280 | 0.590 | 0.00295 | 1.30 | 0.061 |
| 10²⁰ | 22.2 | −184 | 0.747 | 0.00937 | 1.41 | 0.075 |
| 3×10²⁰ | 51.0 | −107 | 0.579 | 0.0255 | 1.66 | 0.055 |
| 10²¹ | 96.0 | −57 | 0.315 | 0.0632 | 2.19 | 0.027 |

The power factor peaks, between those rows, at 0.747 μW/(cm K²), with 1.0×10²⁰ electrons per cm³ and S = −183 μV/K. The coarser mesh gives 0.730. The figure of merit peaks, between those rows, at 0.0755, with 9.4×10¹⁹ electrons per cm³ and S = −188 μV/K. The coarser mesh gives 0.0739. The best row has zT = 7.47×10⁻⁵ W/(m K²) × 300 K / (0.00937 + 0.288) W/(m K) = 0.075.

With electrons at 600 K, the tensors that AMSET returned give:

| Electrons per cm³ | σ (S/cm) | S (μV/K) | S²σ (μW/(cm K²)) | κₑ (W/(m K)) | L (10⁻⁸ V²/K²) | zT |
| --- | --- | --- | --- | --- | --- | --- |
| 3×10¹⁷ | 0.0231 | −766 | 0.0135 | 1.82×10⁻⁵ | 1.32 | 0.0034 |
| 10¹⁸ | 0.0767 | −662 | 0.0336 | 6.04×10⁻⁵ | 1.31 | 0.0085 |
| 3×10¹⁸ | 0.229 | −568 | 0.0738 | 1.80×10⁻⁴ | 1.31 | 0.019 |
| 10¹⁹ | 0.755 | −464 | 0.163 | 5.97×10⁻⁴ | 1.32 | 0.041 |
| 3×10¹⁹ | 2.22 | −371 | 0.305 | 0.00177 | 1.33 | 0.076 |
| 10²⁰ | 7.00 | −270 | 0.511 | 0.00579 | 1.38 | 0.13 |
| 3×10²⁰ | 18.6 | −183 | 0.624 | 0.0167 | 1.50 | 0.15 |
| 10²¹ | 46.8 | −102 | 0.492 | 0.0494 | 1.76 | 0.10 |

The power factor peaks, between those rows, at 0.625 μW/(cm K²), with 3.4×10²⁰ electrons per cm³ and S = −175 μV/K. The coarser mesh gives 0.653. The figure of merit peaks, between those rows, at 0.147, with 2.8×10²⁰ electrons per cm³ and S = −189 μV/K. The coarser mesh gives 0.154. The best row has zT = 6.24×10⁻⁵ W/(m K²) × 600 K / (0.0167 + 0.238) W/(m K) = 0.15.

With electrons at 900 K, the tensors that AMSET returned give:

| Electrons per cm³ | σ (S/cm) | S (μV/K) | S²σ (μW/(cm K²)) | κₑ (W/(m K)) | L (10⁻⁸ V²/K²) | zT |
| --- | --- | --- | --- | --- | --- | --- |
| 3×10¹⁷ | 0.0124 | −815 | 0.00822 | 1.64×10⁻⁵ | 1.48 | 0.0034 |
| 10¹⁸ | 0.0412 | −711 | 0.0208 | 5.42×10⁻⁵ | 1.46 | 0.0086 |
| 3×10¹⁸ | 0.123 | −616 | 0.0468 | 1.62×10⁻⁴ | 1.46 | 0.019 |
| 10¹⁹ | 0.408 | −513 | 0.107 | 5.38×10⁻⁴ | 1.47 | 0.044 |
| 3×10¹⁹ | 1.21 | −419 | 0.212 | 0.00161 | 1.48 | 0.087 |
| 10²⁰ | 3.91 | −317 | 0.392 | 0.00532 | 1.51 | 0.16 |
| 3×10²⁰ | 11.0 | −227 | 0.562 | 0.0159 | 1.61 | 0.22 |
| 10²¹ | 31.2 | −136 | 0.577 | 0.0538 | 1.92 | 0.19 |

The power factor peaks, between those rows, at 0.608 μW/(cm K²), with 6.2×10²⁰ electrons per cm³ and S = −171 μV/K. The coarser mesh gives 0.619. The figure of merit peaks, between those rows, at 0.223, with 4.4×10²⁰ electrons per cm³ and S = −196 μV/K. The coarser mesh gives 0.228. The best row has zT = 5.62×10⁻⁵ W/(m K²) × 900 K / (0.0159 + 0.218) W/(m K) = 0.22.

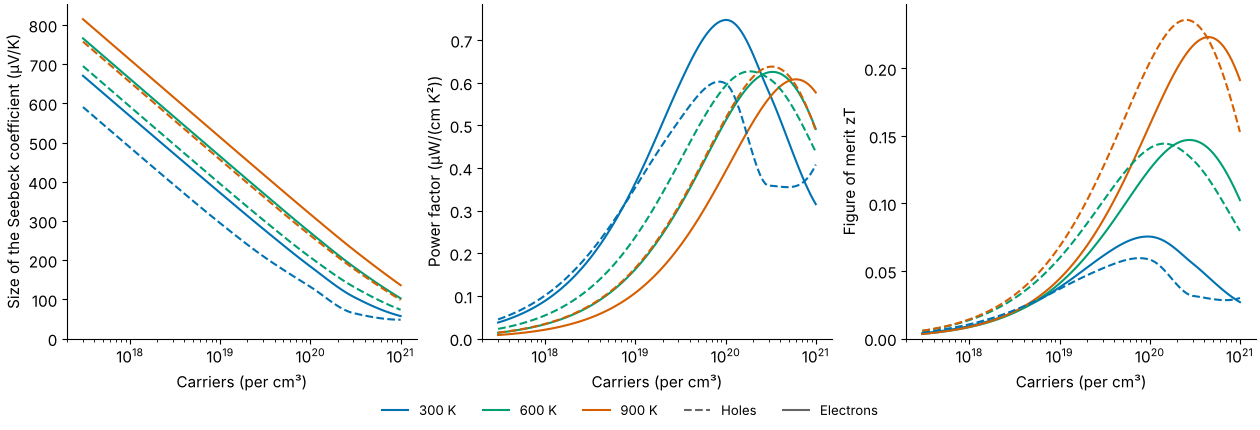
The Seebeck coefficient, power factor and figure of merit of Na3LiGa2Cu3Ag3I12 (S123) against doping, for grains side by side, with calculated scattering rates. Each curve ends at 10²¹ per cm³, or sooner where the Fermi level lies too deep in the band for these sums. The free path is too short for the Boltzmann equation for holes at 300, 600 and 900 K, and for electrons at 300, 600 and 900 K.

### Limits

The error bar on a Seebeck coefficient from the bands alone is its largest change when a tenth of the k-points is left out of the fit. An error bar on a value with calculated scattering is its change on a coarser mesh. That covers the sampling alone, and not the functional or the model. The holes' coupling to polar phonons is α = 5.7, and AMSET's rates are only of the first order in it, so their mobility from the Boltzmann equation is rough. The electrons' coupling to polar phonons is α = 6.6, and AMSET's rates are only of the first order in it, so their mobility from the Boltzmann equation is rough. Along [0 0 1] the holes' mass is over 3, so their motion that way would be by hopping, and band transport's values along it aren't to be believed. Along [0 0 1] the electrons' mass is over 3, so their motion that way would be by hopping, and band transport's values along it aren't to be believed. At 300, 600 and 900 K the holes' free path is no more than an atomic spacing, so the Boltzmann equation fails there, with all that rests on it. At 300, 600 and 900 K the electrons' free path is no more than an atomic spacing, so the Boltzmann equation fails there, with all that rests on it. Two of the electrons' bands meet within 0.1 eV of the edge. The series rounds such a crossing, which can move the mass by more than its error bar. Spin–orbit coupling is left out of S123, though heavy elements make up much of a band edge in the run that relaxed the cell, so that side's mass is uncertain. The error bar on zT also has that of the lattice's conductivity, 8% at 300 K and taken as the same share when hot, added in quadrature. A power factor is only as good as the mobility, whose limits it shares, and so is zT. The bands are taken as rigid, and as they are at 0 K. Whether the crystal can be doped so far, or survives these temperatures, isn't decided here.
